# Thermal conductivity of the lattice: KLuBr4, polymorph S2

The DFT runs are in VASP (r²SCAN+rVV10).

The nominal charges in KLuBr4 are K +1, Lu +3 and Br -1.

The phonons here are calculated in the learned interatomic potential that was used for the structure search.

Phonons carry heat in two ways. Each mode travels as a particle until it is scattered, which gives κ = Σ c·v·v·τ/V from its heat capacity c, group velocity v and lifetime τ. Where branches lie closer together than their widths, heat also passes between them like a wave. That second part, the coherence, comes from the terms of the Green–Kubo formula that join two different branches at one wave vector, each weighted by a Lorentzian of their difference in frequency with the sum of their widths. It is negligible in simple crystals, but its share grows with temperature, and it can dominate in large or soft cells. Both need the modes' widths, and so the cubic part of the energy.

## Polymorph S2

The structure (24 atoms in the primitive cell) is at rest in the potential, and its harmonic constants come from a supercell of 192 atoms.

### How anharmonic it is

Six supercells were drawn at each temperature from the harmonic phonons' own distribution of displacements, with zero-point motion and without modes under 0.3 THz. The measure is the rms of the force that the harmonic constants miss, over the rms of the whole force. Perturbation theory is taken here to be rough where that passes 0.4.

| T (K) | All atoms | K | Br | Lu |
| --- | --- | --- | --- | --- |
| 100 | 0.171 | 0.295 | 0.168 | 0.158 |
| 300 | 0.415 | 0.728 | 0.403 | 0.256 |
| 600 | 0.565 | 0.835 | 0.547 | 0.382 |

### Third-order force constants

Each atom of the primitive cell was moved by ±0.03 Å along each axis, together with each atom within 6.74 Å of it, in a supercell of 120 atoms. That took 34,128 supercells. From the force F on a third atom, Φ = −[F(+,+) − F(+,−) − F(−,+) + F(−,−)]/(4h²), where h is the step. The constants were kept for the 18,864 ordered sets of three atoms, the first in the primitive cell, that all lie within that range of one another. They should not depend on the order of the three, and averaging over the orders changed them by 0.94%. They should also sum to zero over any one atom, since moving the whole crystal costs nothing. The cut-off breaks that rule slightly, and restoring it changed them by 0.76%.

### Widths

A mode decays into two others, or merges with one, at a rate given by the golden rule, and its width is that rate over 2π. The sum runs over a mesh of 243 wave vectors, of which 70 are distinct, with tetrahedra for the conservation of energy. Natural isotopes add a width that doesn't depend on temperature. Widths here are full widths in THz, and a lifetime is τ = 1/(2π × width). These are the optical modes at Γ. The rule fails for a mode that is wider than its frequency, and overstates the isotopes' width in a flat branch. No separate long-range electric term is added to the phonons, so the splitting of longitudinal from transverse optical modes is missing at Γ and rough near it.

| Mode | THz | Width at 100 K | 300 K | 600 K | From isotopes | Lifetime at 300 K (ps) |
| --- | --- | --- | --- | --- | --- | --- |
| 4 | 0.57 | 0.0091 | 0.0291 | 0.0585 | 0.0000 | 5.47 |
| 5 | 0.58 | 0.0103 | 0.0327 | 0.0657 | 0.0000 | 4.87 |
| 6 | 0.66 | 0.0159 | 0.0512 | 0.1031 | 0.0000 | 3.11 |
| 7 | 0.82 | 0.0364 | 0.1147 | 0.2305 | 0.0001 | 1.39 |
| 8 | 0.98 | 0.0260 | 0.0809 | 0.1625 | 0.0001 | 1.96 |
| 9 | 1.07 | 0.0149 | 0.0472 | 0.0950 | 0.0000 | 3.37 |
| 10 | 1.09 | 0.0242 | 0.0754 | 0.1515 | 0.0001 | 2.11 |
| 11 | 1.19 | 0.0186 | 0.0581 | 0.1167 | 0.0004 | 2.72 |
| 12 | 1.23 | 0.0300 | 0.0930 | 0.1866 | 0.0003 | 1.71 |
| 13 | 1.23 | 0.0247 | 0.0771 | 0.1547 | 0.0002 | 2.06 |
| 14 | 1.34 | 0.0400 | 0.1254 | 0.2519 | 0.0003 | 1.27 |
| 15 | 1.40 | 0.0515 | 0.1598 | 0.3206 | 0.0004 | 0.994 |
| 16 | 1.54 | 0.0426 | 0.1318 | 0.2645 | 0.0005 | 1.20 |
| 17 | 1.56 | 0.0283 | 0.0881 | 0.1769 | 0.0003 | 1.80 |
| 18 | 1.64 | 0.0233 | 0.0753 | 0.1518 | 0.0004 | 2.10 |
| 19 | 1.67 | 0.0183 | 0.0584 | 0.1176 | 0.0002 | 2.71 |
| 20 | 1.68 | 0.0658 | 0.2033 | 0.4078 | 0.0004 | 0.781 |
| 21 | 1.75 | 0.0435 | 0.1365 | 0.2743 | 0.0004 | 1.16 |
| 22 | 1.80 | 0.0451 | 0.1385 | 0.2776 | 0.0005 | 1.15 |
| 23 | 1.83 | 0.0732 | 0.2248 | 0.4507 | 0.0004 | 0.707 |
| 24 | 1.94 | 0.0314 | 0.0981 | 0.1970 | 0.0005 | 1.61 |
| 25 | 1.99 | 0.0962 | 0.2919 | 0.5844 | 0.0002 | 0.545 |
| 26 | 2.01 | 0.0313 | 0.0974 | 0.1955 | 0.0002 | 1.63 |
| 27 | 2.15 | 0.0697 | 0.2118 | 0.4242 | 0.0006 | 0.749 |
| 28 | 2.18 | 0.0326 | 0.1004 | 0.2014 | 0.0006 | 1.58 |
| 29 | 2.20 | 0.1313 | 0.3991 | 0.7993 | 0.0005 | 0.398 |
| 30 | 2.29 | 0.1386 | 0.4196 | 0.8402 | 0.0007 | 0.379 |
| 31 | 2.32 | 0.1378 | 0.4196 | 0.8405 | 0.0014 | 0.378 |
| 32 | 2.35 | 0.1137 | 0.3468 | 0.6949 | 0.0007 | 0.458 |
| 33 | 2.51 | 0.0397 | 0.1200 | 0.2402 | 0.0012 | 1.31 |
| 34 | 2.52 | 0.0608 | 0.1838 | 0.3680 | 0.0010 | 0.861 |
| 35 | 2.53 | 0.0470 | 0.1422 | 0.2847 | 0.0005 | 1.12 |
| 36 | 2.63 | 0.1132 | 0.3464 | 0.6943 | 0.0007 | 0.459 |
| 37 | 2.64 | 0.0550 | 0.1669 | 0.3343 | 0.0002 | 0.952 |
| 38 | 2.71 | 0.0730 | 0.2199 | 0.4400 | 0.0007 | 0.721 |
| 39 | 2.79 | 0.0892 | 0.2661 | 0.5319 | 0.0014 | 0.595 |
| 40 | 2.84 | 0.0633 | 0.1905 | 0.3813 | 0.0006 | 0.833 |
| 41 | 2.89 | 0.0911 | 0.2740 | 0.5483 | 0.0002 | 0.580 |
| 42 | 3.05 | 0.1023 | 0.3047 | 0.6092 | 0.0020 | 0.519 |
| 43 | 3.26 | 0.0967 | 0.2865 | 0.5723 | 0.0025 | 0.551 |
| 44 | 3.27 | 0.1038 | 0.3075 | 0.6144 | 0.0038 | 0.511 |
| 45 | 3.40 | 0.1182 | 0.3518 | 0.7031 | 0.0000 | 0.452 |
| 46 | 3.47 | 0.1287 | 0.3812 | 0.7616 | 0.0011 | 0.416 |
| 47 | 3.72 | 0.1454 | 0.4257 | 0.8496 | 0.0041 | 0.370 |
| 48 | 3.82 | 0.0680 | 0.2074 | 0.4157 | 0.0000 | 0.767 |
| 49 | 3.92 | 0.0523 | 0.1597 | 0.3202 | 0.0000 | 0.996 |
| 50 | 3.95 | 0.0564 | 0.1723 | 0.3454 | 0.0031 | 0.907 |
| 51 | 3.97 | 0.0512 | 0.1565 | 0.3136 | 0.0069 | 0.975 |
| 52 | 4.02 | 0.0587 | 0.1761 | 0.3524 | 0.0070 | 0.869 |
| 53 | 4.06 | 0.0358 | 0.1081 | 0.2164 | 0.0026 | 1.44 |
| 54 | 4.13 | 0.0653 | 0.1916 | 0.3825 | 0.0038 | 0.815 |
| 55 | 4.17 | 0.0741 | 0.2202 | 0.4402 | 0.0062 | 0.703 |
| 56 | 4.31 | 0.1471 | 0.4265 | 0.8502 | 0.0006 | 0.373 |
| 57 | 4.79 | 0.0464 | 0.1328 | 0.2644 | 0.0109 | 1.11 |
| 58 | 4.80 | 0.0621 | 0.1771 | 0.3523 | 0.0072 | 0.864 |
| 59 | 4.93 | 0.0247 | 0.0714 | 0.1423 | 0.0012 | 2.19 |
| 60 | 4.97 | 0.0330 | 0.0948 | 0.1888 | 0.0018 | 1.65 |
| 61 | 5.01 | 0.0277 | 0.0794 | 0.1582 | 0.0006 | 1.99 |
| 62 | 5.11 | 0.0453 | 0.1262 | 0.2506 | 0.0030 | 1.23 |
| 63 | 5.20 | 0.0350 | 0.0996 | 0.1981 | 0.0084 | 1.47 |
| 64 | 5.23 | 0.0372 | 0.1066 | 0.2121 | 0.0046 | 1.43 |
| 65 | 5.40 | 0.0262 | 0.0731 | 0.1452 | 0.0047 | 2.04 |
| 66 | 5.46 | 0.0508 | 0.1405 | 0.2788 | 0.0027 | 1.11 |
| 67 | 5.50 | 0.0563 | 0.1555 | 0.3084 | 0.0051 | 0.991 |
| 68 | 5.54 | 0.0296 | 0.0825 | 0.1637 | 0.0032 | 1.86 |
| 69 | 5.61 | 0.0361 | 0.0998 | 0.1979 | 0.0032 | 1.55 |
| 70 | 5.89 | 0.0321 | 0.0873 | 0.1727 | 0.0046 | 1.73 |
| 71 | 5.99 | 0.0404 | 0.1090 | 0.2156 | 0.0095 | 1.34 |
| 72 | 6.28 | 0.0365 | 0.0990 | 0.1959 | 0.0001 | 1.61 |

Over the whole mesh at 300 K, with the branches numbered by frequency and the means weighted by heat capacity:

| Branch | Mean THz | Heat capacity (kJ/(m³ K)) | Mean speed (km/s) | Mean width (THz) | Particle conductivity (mW/(m K)) |
| --- | --- | --- | --- | --- | --- |
| 1 | 0.44 | 16.5 | 0.760 | 0.0567 | 29.0 |
| 2 | 0.53 | 17.0 | 0.579 | 0.0542 | 22.5 |
| 3 | 0.62 | 17.0 | 0.644 | 0.0538 | 15.4 |
| 4 | 0.71 | 17.1 | 0.474 | 0.0613 | 6.0 |
| 5 | 0.81 | 17.1 | 0.559 | 0.0823 | 8.2 |
| 6 | 0.88 | 17.1 | 0.459 | 0.1079 | 2.6 |
| 7 | 0.96 | 17.1 | 0.456 | 0.1075 | 3.2 |
| 8 | 1.02 | 17.1 | 0.466 | 0.1050 | 3.1 |
| 9 | 1.11 | 17.0 | 0.296 | 0.1072 | 0.9 |
| 10 | 1.17 | 17.0 | 0.282 | 0.1021 | 0.9 |
| 11 | 1.25 | 17.0 | 0.259 | 0.1070 | 0.8 |
| 12 | 1.28 | 17.0 | 0.264 | 0.1100 | 0.7 |
| 13 | 1.36 | 17.0 | 0.280 | 0.1427 | 0.6 |
| 14 | 1.40 | 17.0 | 0.232 | 0.1500 | 0.4 |
| 15 | 1.46 | 17.0 | 0.349 | 0.1308 | 1.0 |
| 16 | 1.51 | 17.0 | 0.253 | 0.1274 | 0.6 |
| 17 | 1.54 | 17.0 | 0.237 | 0.1186 | 0.5 |
| 18 | 1.58 | 17.0 | 0.254 | 0.1172 | 0.6 |
| 19 | 1.64 | 17.0 | 0.249 | 0.1251 | 0.6 |
| 20 | 1.69 | 17.0 | 0.280 | 0.1425 | 0.7 |
| 21 | 1.73 | 17.0 | 0.320 | 0.1545 | 0.8 |
| 22 | 1.77 | 17.0 | 0.286 | 0.1561 | 0.6 |
| 23 | 1.82 | 17.0 | 0.280 | 0.1509 | 0.7 |
| 24 | 1.86 | 17.0 | 0.292 | 0.1348 | 0.8 |
| 25 | 1.93 | 17.0 | 0.245 | 0.1589 | 0.5 |
| 26 | 1.96 | 17.0 | 0.241 | 0.1524 | 0.5 |
| 27 | 2.05 | 16.9 | 0.418 | 0.2155 | 0.9 |
| 28 | 2.11 | 16.9 | 0.357 | 0.2452 | 0.7 |
| 29 | 2.19 | 16.9 | 0.421 | 0.2350 | 0.8 |
| 30 | 2.24 | 16.9 | 0.353 | 0.2418 | 0.7 |
| 31 | 2.30 | 16.9 | 0.370 | 0.2593 | 0.7 |
| 32 | 2.33 | 16.9 | 0.279 | 0.2577 | 0.4 |
| 33 | 2.42 | 16.9 | 0.299 | 0.1825 | 0.7 |
| 34 | 2.46 | 16.9 | 0.252 | 0.1949 | 0.4 |
| 35 | 2.51 | 16.9 | 0.280 | 0.2279 | 0.4 |
| 36 | 2.57 | 16.9 | 0.387 | 0.2422 | 0.8 |
| 37 | 2.69 | 16.8 | 0.364 | 0.2891 | 0.5 |
| 38 | 2.74 | 16.8 | 0.295 | 0.2793 | 0.3 |
| 39 | 2.79 | 16.8 | 0.297 | 0.2791 | 0.3 |
| 40 | 2.85 | 16.8 | 0.220 | 0.2793 | 0.2 |
| 41 | 3.08 | 16.7 | 0.309 | 0.3644 | 0.3 |
| 42 | 3.13 | 16.7 | 0.241 | 0.3612 | 0.2 |
| 43 | 3.23 | 16.7 | 0.223 | 0.3441 | 0.2 |
| 44 | 3.27 | 16.7 | 0.216 | 0.3631 | 0.1 |
| 45 | 3.54 | 16.6 | 0.240 | 0.3229 | 0.2 |
| 46 | 3.59 | 16.6 | 0.279 | 0.3450 | 0.2 |
| 47 | 3.72 | 16.6 | 0.227 | 0.3488 | 0.2 |
| 48 | 3.75 | 16.6 | 0.205 | 0.3092 | 0.1 |
| 49 | 4.00 | 16.5 | 0.215 | 0.1652 | 0.3 |
| 50 | 4.02 | 16.5 | 0.201 | 0.1685 | 0.3 |
| 51 | 4.04 | 16.5 | 0.226 | 0.1776 | 0.3 |
| 52 | 4.08 | 16.5 | 0.219 | 0.2023 | 0.3 |
| 53 | 4.13 | 16.5 | 0.158 | 0.1816 | 0.2 |
| 54 | 4.16 | 16.5 | 0.192 | 0.1949 | 0.2 |
| 55 | 4.24 | 16.5 | 0.210 | 0.1945 | 0.2 |
| 56 | 4.26 | 16.4 | 0.211 | 0.2300 | 0.2 |
| 57 | 4.77 | 16.3 | 0.181 | 0.1363 | 0.3 |
| 58 | 4.80 | 16.3 | 0.184 | 0.1609 | 0.3 |
| 59 | 4.90 | 16.2 | 0.187 | 0.1066 | 0.4 |
| 60 | 4.94 | 16.2 | 0.273 | 0.1120 | 0.8 |
| 61 | 5.08 | 16.2 | 0.196 | 0.0823 | 0.5 |
| 62 | 5.12 | 16.2 | 0.185 | 0.0909 | 0.4 |
| 63 | 5.21 | 16.1 | 0.220 | 0.0991 | 0.5 |
| 64 | 5.25 | 16.1 | 0.214 | 0.0977 | 0.5 |
| 65 | 5.42 | 16.1 | 0.221 | 0.0900 | 0.6 |
| 66 | 5.47 | 16.0 | 0.280 | 0.1000 | 0.9 |
| 67 | 5.55 | 16.0 | 0.339 | 0.1090 | 1.1 |
| 68 | 5.62 | 16.0 | 0.466 | 0.1142 | 2.0 |
| 69 | 5.78 | 15.9 | 0.597 | 0.1172 | 3.2 |
| 70 | 5.87 | 15.9 | 0.411 | 0.1133 | 1.7 |
| 71 | 6.00 | 15.8 | 0.315 | 0.1150 | 1.3 |
| 72 | 6.11 | 15.8 | 0.539 | 0.1034 | 2.9 |

The heat capacity comes to 1.20 MJ/(m³ K), and the last column to 0.131 W/(m K). The mean mode moves at 0.31 km/s and has a width of 0.17 THz, against a mean spacing between branches of 6.31/72 = 0.088 THz. Weighted by the particle conductivity, the median speed is 0.94 km/s, the median lifetime 3.3 ps and the median mean free path 3.3 nm.

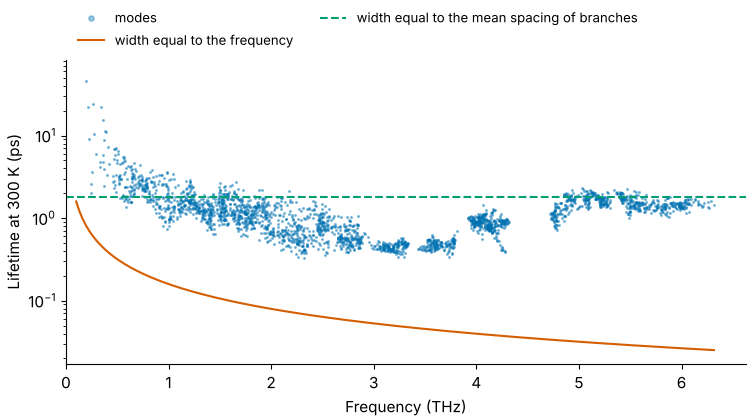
The lifetimes at 300 K of 2,500 modes of S2, picked at random from the mesh's distinct wave vectors. Modes below the dashed line overlap their neighbours, as do some above it where branches crowd. Below the solid line a mode would hardly oscillate, and none of those drawn lies there.

### The conductivity

Conductivities are in W/(m K). x, y and z are the Cartesian axes in which the conventional cell's unit vectors are a = (1.000, 0.000, 0.000), b = (0.000, 1.000, 0.000), c = (−0.283, 0.000, 0.959).

| T (K) | xx | yy | zz | yz | xz | xy | Mean as particles | Mean between branches | Mean in total | Width ÷ frequency, capped at 100%, mean by heat capacity |
| --- | --- | --- | --- | --- | --- | --- | --- | --- | --- | --- |
| 50 | 0.615 | 0.902 | 0.938 | 0.000 | 0.035 | 0.000 | 0.767 | 0.051 | 0.818 | 1.3% |
| 100 | 0.356 | 0.516 | 0.528 | 0.000 | 0.021 | 0.000 | 0.377 | 0.090 | 0.466 | 2.6% |
| 150 | 0.283 | 0.401 | 0.412 | 0.000 | 0.017 | 0.000 | 0.256 | 0.109 | 0.365 | 3.8% |
| 200 | 0.249 | 0.343 | 0.355 | 0.000 | 0.016 | 0.000 | 0.194 | 0.122 | 0.316 | 4.9% |
| 300 | 0.217 | 0.287 | 0.299 | 0.000 | 0.015 | 0.000 | 0.131 | 0.137 | 0.267 | 7.4% |
| 400 | 0.203 | 0.259 | 0.271 | 0.000 | 0.015 | 0.000 | 0.099 | 0.146 | 0.245 | 9.8% |
| 500 | 0.196 | 0.243 | 0.255 | 0.000 | 0.015 | 0.000 | 0.079 | 0.152 | 0.231 | 12.2% |
| 600 | 0.192 | 0.233 | 0.245 | 0.000 | 0.015 | 0.000 | 0.066 | 0.157 | 0.223 | 14.6% |
| 750 | 0.189 | 0.223 | 0.235 | 0.000 | 0.014 | 0.000 | 0.053 | 0.163 | 0.216 | 18.3% |
| 900 | 0.187 | 0.216 | 0.229 | 0.000 | 0.014 | 0.000 | 0.044 | 0.167 | 0.211 | 21.9% |

At 300 K the principal values are 0.214, 0.287 and 0.301, and the terms between branches give 51% of the mean. From 300 to 600 K the mean goes as T to the power −0.26, where particles with a classical heat capacity would give −1. The value at 50 K hangs on few modes, and is the least sure.

With the heat capacity C, the mean conductivity gives the diffusivity κ/C, which sets how fast a change of temperature spreads, and the effusivity √(κC), which sets how much heat a surface takes up.

| T (K) | κ (W/(m K)) | C (MJ/(m³ K)) | Diffusivity (mm²/s) | Effusivity (W √s/(m² K)) |
| --- | --- | --- | --- | --- |
| 100 | 0.466 | 1.01 | 0.461 | 690 |
| 300 | 0.267 | 1.20 | 0.223 | 570 |
| 600 | 0.223 | 1.22 | 0.183 | 520 |

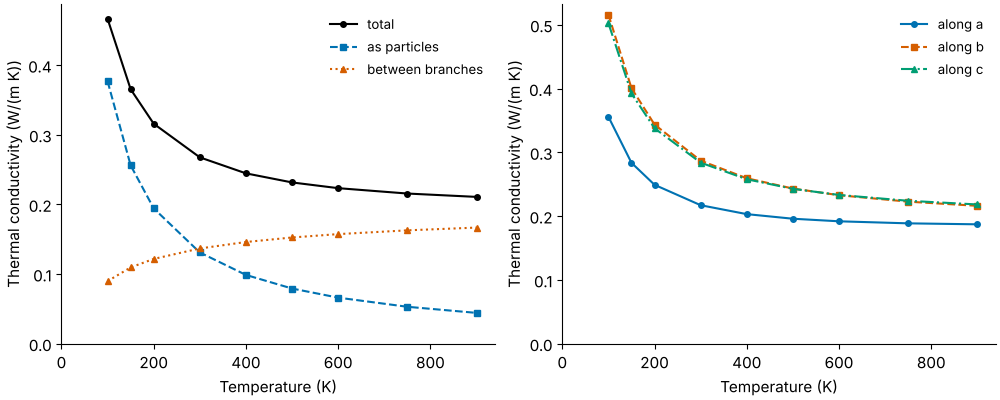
The lattice's thermal conductivity of S2, from the first run (on a mesh, with Lorentzian lines), as the mean over directions with its two parts (left), and in total along the conventional cell's axes (right).

### Which phonons carry it

| Frequency (THz) | Particle conductivity at 300 K (mW/(m K)) |
| --- | --- |
| 0.00 to 0.32 | 24.4 |
| 0.32 to 0.63 | 45.8 |
| 0.63 to 0.95 | 16.5 |
| 0.95 to 1.26 | 6.1 |
| 1.26 to 1.58 | 4.0 |
| 1.58 to 1.89 | 4.5 |
| 1.89 to 2.21 | 3.4 |
| 2.21 to 2.53 | 3.1 |
| 2.53 to 2.84 | 2.1 |
| 2.84 to 3.16 | 0.6 |
| 3.16 to 3.47 | 0.4 |
| 3.47 to 3.79 | 0.7 |
| 3.79 to 4.11 | 1.1 |
| 4.11 to 4.42 | 0.8 |
| 4.42 to 4.74 | 0.0 |
| 4.74 to 5.05 | 1.8 |
| 5.05 to 5.37 | 1.9 |
| 5.37 to 5.68 | 4.4 |
| 5.68 to 6.00 | 5.9 |
| 6.00 to 6.32 | 3.4 |

| Mean free path up to (nm) | Share of the particle conductivity |
| --- | --- |
| 0.12 | 0.6% |
| 0.24 | 4.3% |
| 0.48 | 13.9% |
| 0.96 | 27.4% |
| 1.9 | 41.2% |
| 3.9 | 53.6% |
| 7.7 | 66.3% |
| 15 | 77.4% |
| 31 | 86.3% |

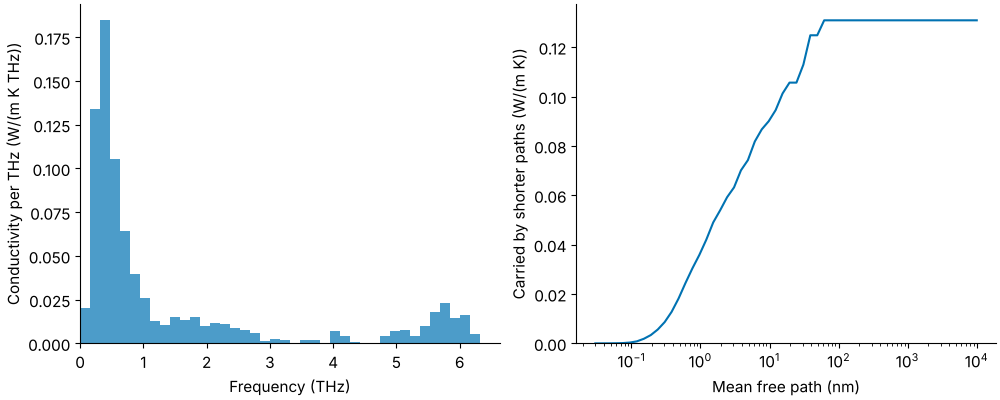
Which phonons of S2 carry the particle part of the conductivity at 300 K, by frequency (left) and accumulated over mean free path (right). Half of it comes from under 0.6 THz, and half from paths shorter than 3.3 nm.

Walls a distance L apart add a rate of about v/L to each mode. This is the mean conductivity with them, taking the terms between branches as unchanged, beside that of an isotopically pure crystal.

| T (K) | Large crystal | L = 10 nm | L = 30 nm | L = 100 nm | L = 1,000 nm | No isotopes |
| --- | --- | --- | --- | --- | --- | --- |
| 100 | 0.466 | 0.264 | 0.329 | 0.392 | 0.454 | 0.470 |
| 300 | 0.267 | 0.224 | 0.243 | 0.257 | 0.266 | 0.268 |
| 600 | 0.223 | 0.208 | 0.216 | 0.220 | 0.223 | 0.223 |

### Convergence

At 300 K, as means over directions in W/(m K):

| Run | Wave vectors | Range of the constants (Å) | As particles | Between branches | Total |
| --- | --- | --- | --- | --- | --- |
| Main | 243 | 6.74 | 0.131 | 0.137 | 0.267 |
| Coarser mesh | 108 | 6.74 | 0.109 | 0.139 | 0.248 |
| Coarser mesh and shorter range | 108 | 5.54 | 0.108 | 0.139 | 0.247 |

The bar below also uses the test against r²SCAN+rVV10 that was made for the thermal expansion, in which the potential's harmonic forces were 1.01 times DFT's, and its anharmonic ones 1.00 times.

The runs' differences give an error bar on the mean at 300 K. Where the finer mesh gives more, what a mesh misses is taken to go as its spacing. The particle part goes as the harmonic constants to the power 3.5, over the square of the cubic ones, and the coherence roughly as the root of the harmonic ones. Scaling each set to match DFT's forces gives the last two rows.

| Source | Arithmetic | Change (W/(m K)) |
| --- | --- | --- |
| Mesh, carried on to an endless one | (0.267 − 0.248)/(∛(243/108) − 1) | 0.061 |
| Range of the constants | 0.247 − 0.248 | −0.001 |
| The potential against DFT, in the particle part | 0.131 × (1.00²/1.01^3.5 − 1) | −0.004 |
| The potential against DFT, in the coherence | 0.137 × (1/√1.01 − 1) | −0.001 |

The root of the sum of their squares is 0.061 W/(m K).

A finite mesh misses the longest sound waves, and relaxation times treat collisions that keep the crystal momentum as if they resisted the flow. Both tend to make the value too low, and leaving out four-phonon scattering and defects makes it too high.

## The polymorph's values

At 300 K the mean is 0.27 ± 0.06 W/(m K). That bar is the mean's alone, and covers the mesh and the range of the third-order constants, and the potential's difference from DFT. It doesn't cover the harmonic supercell's size, four-phonon scattering, the shift of frequencies with temperature or defects, which may matter more.

At 300 K S2 conducts 0.217, 0.287 and 0.284 W/(m K) along its conventional axes a, b and c. Half of its particle part comes from mean free paths under 3.3 nm, and grains of 30 nm would bring the mean down to 0.243 W/(m K).

With the force constants interpolated between the supercell's own wave vectors, S2 has imaginary modes down to 0.26i THz, which are left out of any sum that meets them. At q = (−1/2, 0, 0) in the conventional cell's reciprocal axes, interpolation gives 0.26i THz, and a supercell that holds that wave vector gives 0.39 THz. So that mode is an artefact of the interpolation. In S2 42% of the rms force at 300 K isn't harmonic, so its values at that temperature and above are rough. No separate long-range electric term is added to the phonons, so the splitting of longitudinal from transverse optical modes is missing at Γ and rough near it. The values are for a perfect crystal, and assume that the phase survives at each temperature.


